# Raman spectrum: Na15TaVSbO15, polymorph F1

The nominal charges in Na15TaVSbO15 are Na +1, Ta +5, V +5, Sb +5 and O -2.

The state of this polymorph that was run is F1-1.

## The Raman tensors

A vibration scatters light if it changes the polarisability. The modes are from r²SCAN+rVV10. Third-order perturbation theory in r²SCAN, in our DFT code, gives how a shift of each atom changes the cell's polarisability. It bounds its own error by the change between its k-meshes and by a sum rule.

It returned these slopes of the polarisability in Å², for a shift of each atom along each axis, and 0.803 Å² as the bound on any one's error. They were then made to sum to zero over the atoms, and averaged over the symmetry.

| Atom | Shift | xx | yy | zz | yz | xz | xy |
| --- | --- | --- | --- | --- | --- | --- | --- |
| O1 | x | 0.3890 | -0.4445 | -0.2414 | 0.0000 | 0.3220 | 0.0000 |
| O1 | y | 0.0000 | 0.0000 | 0.0000 | -0.0843 | 0.0000 | 0.0604 |
| O1 | z | -1.7896 | -2.2382 | -3.2155 | 0.0000 | -0.6575 | 0.0000 |
| O2 | x | -6.3162 | -3.9239 | -1.4472 | 0.1025 | -0.1145 | 1.6465 |
| O2 | y | 3.4159 | 7.7385 | 2.6377 | -0.5810 | -0.1980 | -1.9203 |
| O2 | z | -0.3179 | -0.1142 | -0.2536 | 2.0004 | -0.3590 | 0.2025 |
| O3 | x | 0.5104 | -0.5054 | 0.4917 | 0.0000 | 0.2010 | 0.0000 |
| O3 | y | 0.0000 | 0.0000 | 0.0000 | 0.2460 | 0.0000 | -0.2312 |
| O3 | z | 1.7629 | 0.8594 | 3.2510 | 0.0000 | 0.7800 | 0.0000 |
| O4 | x | -6.3162 | -3.9239 | -1.4472 | -0.1025 | -0.1145 | -1.6465 |
| O4 | y | -3.4159 | -7.7385 | -2.6377 | -0.5810 | 0.1980 | -1.9203 |
| O4 | z | -0.3179 | -0.1142 | -0.2536 | -2.0004 | -0.3590 | -0.2025 |
| O5 | x | 5.4070 | 2.0521 | 2.4902 | 0.0000 | -0.5072 | 0.0000 |
| O5 | y | 0.0000 | 0.0000 | 0.0000 | -2.6979 | 0.0000 | 0.4102 |
| O5 | z | -2.9674 | -4.6117 | -6.7470 | 0.0000 | 0.9561 | 0.0000 |
| O6 | x | -1.2346 | 0.3863 | -0.6606 | 0.0000 | -1.9063 | 0.0000 |
| O6 | y | 0.0000 | 0.0000 | 0.0000 | -1.5716 | 0.0000 | -0.3325 |
| O6 | z | -1.4295 | -1.3111 | -3.9507 | 0.0000 | -1.0395 | 0.0000 |
| O7 | x | -0.1548 | -1.6917 | -0.7672 | -0.6058 | 0.6093 | 0.3133 |
| O7 | y | 0.0985 | 0.0620 | 0.8343 | 0.3561 | -0.6648 | -0.7120 |
| O7 | z | 0.5643 | 0.2222 | 0.7191 | 0.2768 | -0.0463 | -0.3282 |
| O8 | x | 1.5639 | 0.4199 | 0.4674 | -0.4929 | -0.4141 | 0.3234 |
| O8 | y | 1.2260 | 1.3282 | 0.8480 | -0.4495 | -0.3006 | 0.3833 |
| O8 | z | -0.4551 | -0.2895 | -0.1143 | 0.2594 | 0.0692 | 0.0293 |
| O9 | x | -0.1548 | -1.6917 | -0.7672 | 0.6058 | 0.6093 | -0.3133 |
| O9 | y | -0.0985 | -0.0620 | -0.8343 | 0.3561 | 0.6648 | -0.7120 |
| O9 | z | 0.5643 | 0.2222 | 0.7191 | -0.2768 | -0.0463 | 0.3282 |
| O10 | x | 1.5639 | 0.4199 | 0.4674 | 0.4929 | -0.4141 | -0.3234 |
| O10 | y | -1.2260 | -1.3282 | -0.8480 | -0.4495 | 0.3006 | 0.3833 |
| O10 | z | -0.4551 | -0.2895 | -0.1143 | -0.2594 | 0.0692 | -0.0293 |
| O11 | x | 5.8437 | 0.9869 | 3.0533 | 0.0000 | 2.3422 | 0.0000 |
| O11 | y | 0.0000 | 0.0000 | 0.0000 | 2.3042 | 0.0000 | 0.5290 |
| O11 | z | 3.7374 | 3.6122 | 7.3641 | 0.0000 | 2.1347 | 0.0000 |
| O12 | x | -3.0633 | -0.0220 | -0.8578 | 0.3922 | -0.8642 | 1.6862 |
| O12 | y | 3.2914 | 2.5237 | 1.0388 | 0.4756 | 0.8543 | -0.8982 |
| O12 | z | 0.0676 | 0.5677 | 0.3427 | 0.3034 | -0.4506 | 0.6464 |
| O13 | x | 0.0361 | 1.9119 | 0.6795 | -0.3546 | -0.2826 | 0.5003 |
| O13 | y | -0.2056 | 1.5283 | 1.3473 | -0.0979 | -0.7616 | 1.0012 |
| O13 | z | 0.0037 | -0.1901 | -1.3683 | 1.0176 | 0.3705 | -0.5425 |
| O14 | x | -3.0633 | -0.0220 | -0.8578 | -0.3922 | -0.8642 | -1.6862 |
| O14 | y | -3.2914 | -2.5237 | -1.0388 | 0.4756 | -0.8543 | -0.8982 |
| O14 | z | 0.0676 | 0.5677 | 0.3427 | -0.3034 | -0.4506 | -0.6464 |
| O15 | x | 0.0361 | 1.9119 | 0.6795 | 0.3546 | -0.2826 | -0.5003 |
| O15 | y | 0.2056 | -1.5283 | -1.3473 | -0.0979 | 0.7616 | 1.0012 |
| O15 | z | 0.0037 | -0.1901 | -1.3683 | -1.0176 | 0.3705 | 0.5425 |
| Na1 | x | 2.1250 | 0.8799 | 1.3164 | -0.0018 | 0.3861 | 0.5486 |
| Na1 | y | 0.8255 | 0.2870 | 0.1725 | -0.2925 | 0.0123 | 0.1322 |
| Na1 | z | -0.0891 | -0.3146 | -0.2894 | -0.2131 | -0.2068 | 0.3330 |
| Na2 | x | 1.8771 | 1.4512 | 1.4570 | -0.0413 | 0.5779 | 0.2340 |
| Na2 | y | -0.7721 | -1.0394 | -0.2905 | 0.1580 | 0.1963 | 0.1831 |
| Na2 | z | 0.8611 | 0.4974 | 0.9511 | -0.2098 | 0.3294 | 0.1792 |
| Na3 | x | -1.2049 | -0.3841 | -1.2422 | -0.0544 | -0.5269 | -0.1251 |
| Na3 | y | -1.1500 | -1.9283 | -0.5926 | -0.0393 | 0.0240 | -0.5209 |
| Na3 | z | 0.1005 | -0.2880 | -0.5140 | 0.2258 | -0.1701 | -0.3619 |
| Na4 | x | -0.4718 | -0.1394 | -0.6549 | 0.1888 | -0.2652 | -0.9723 |
| Na4 | y | -2.2454 | -2.2942 | -0.7276 | 0.3209 | 0.0648 | 0.0194 |
| Na4 | z | 0.3220 | 0.8951 | 0.6410 | -0.0189 | 0.2393 | 0.1435 |
| Na5 | x | -0.6967 | -0.6331 | -1.3969 | 0.0000 | -0.4636 | 0.0000 |
| Na5 | y | 0.0000 | 0.0000 | 0.0000 | -0.1727 | 0.0000 | -0.4478 |
| Na5 | z | -1.0062 | -0.2260 | -1.5390 | 0.0000 | -0.3554 | 0.0000 |
| Na6 | x | -0.4718 | -0.1394 | -0.6549 | -0.1888 | -0.2652 | 0.9723 |
| Na6 | y | 2.2454 | 2.2942 | 0.7276 | 0.3209 | -0.0648 | 0.0194 |
| Na6 | z | 0.3220 | 0.8951 | 0.6410 | 0.0189 | 0.2393 | -0.1435 |
| Na7 | x | -1.2049 | -0.3841 | -1.2422 | 0.0544 | -0.5269 | 0.1251 |
| Na7 | y | 1.1500 | 1.9283 | 0.5926 | -0.0393 | -0.0240 | -0.5209 |
| Na7 | z | 0.1005 | -0.2880 | -0.5140 | -0.2258 | -0.1701 | 0.3619 |
| Na8 | x | -1.1769 | -0.9250 | -0.6664 | 0.0331 | -0.0974 | 0.2163 |
| Na8 | y | 2.0775 | 1.9059 | 0.7040 | 0.0854 | 0.0027 | -0.0714 |
| Na8 | z | -0.8753 | -1.0010 | -0.6893 | 0.2802 | -0.0331 | -0.1159 |
| Na9 | x | -0.9592 | -0.5243 | -0.2880 | -0.0267 | 0.0505 | 0.2481 |
| Na9 | y | 2.2255 | 2.1013 | 1.6418 | 0.1791 | 0.0902 | -0.3467 |
| Na9 | z | -0.0275 | 0.3243 | 0.3100 | 0.1627 | -0.1090 | -0.1926 |
| Na10 | x | -2.7055 | -2.6411 | -1.2820 | 0.0000 | 0.0297 | 0.0000 |
| Na10 | y | 0.0000 | 0.0000 | 0.0000 | -0.0916 | 0.0000 | 0.1786 |
| Na10 | z | 0.0765 | 0.0802 | -0.8035 | 0.0000 | -0.4144 | 0.0000 |
| Na11 | x | -0.9592 | -0.5243 | -0.2880 | 0.0267 | 0.0505 | -0.2481 |
| Na11 | y | -2.2255 | -2.1013 | -1.6418 | 0.1791 | -0.0902 | -0.3467 |
| Na11 | z | -0.0275 | 0.3243 | 0.3100 | -0.1627 | -0.1090 | 0.1926 |
| Na12 | x | -1.1769 | -0.9250 | -0.6664 | -0.0331 | -0.0974 | -0.2163 |
| Na12 | y | -2.0775 | -1.9059 | -0.7040 | 0.0854 | -0.0027 | -0.0714 |
| Na12 | z | -0.8753 | -1.0010 | -0.6893 | -0.2802 | -0.0331 | 0.1159 |
| Na13 | x | 1.8771 | 1.4512 | 1.4570 | 0.0413 | 0.5779 | -0.2340 |
| Na13 | y | 0.7721 | 1.0394 | 0.2905 | 0.1580 | -0.1963 | 0.1831 |
| Na13 | z | 0.8611 | 0.4974 | 0.9511 | 0.2098 | 0.3294 | -0.1792 |
| Na14 | x | 2.1250 | 0.8799 | 1.3164 | 0.0018 | 0.3861 | -0.5486 |
| Na14 | y | -0.8255 | -0.2870 | -0.1725 | -0.2925 | -0.0123 | 0.1322 |
| Na14 | z | -0.0891 | -0.3146 | -0.2894 | 0.2131 | -0.2068 | -0.3330 |
| Na15 | x | 2.4747 | 1.8925 | 1.9607 | 0.0000 | 0.4337 | 0.0000 |
| Na15 | y | 0.0000 | 0.0000 | 0.0000 | -0.0785 | 0.0000 | 0.6246 |
| Na15 | z | 0.7714 | 0.2935 | 1.6269 | 0.0000 | 0.3145 | 0.0000 |
| V1 | x | 1.2724 | 4.3395 | -2.6021 | 0.0000 | -1.5050 | 0.0000 |
| V1 | y | 0.0000 | 0.0000 | 0.0000 | 1.3934 | 0.0000 | 3.2586 |
| V1 | z | -1.3816 | 0.9385 | -1.1939 | 0.0000 | -2.2192 | 0.0000 |
| Sb1 | x | -2.0314 | 2.3366 | 1.2717 | 0.0000 | -1.4656 | 0.0000 |
| Sb1 | y | 0.0000 | 0.0000 | 0.0000 | -0.2896 | 0.0000 | 0.9715 |
| Sb1 | z | 0.4884 | 1.3679 | -0.0839 | 0.0000 | -0.5429 | 0.0000 |
| Ta1 | x | 6.2612 | -1.8745 | 0.9224 | 0.0000 | 4.4013 | 0.0000 |
| Ta1 | y | 0.0000 | 0.0000 | 0.0000 | 0.8129 | 0.0000 | 0.4795 |
| Ta1 | z | 1.4289 | 0.6166 | 5.8215 | 0.0000 | 1.7763 | 0.0000 |

Summing over the atoms with a mode's eigenvector, over the roots of the masses, gives its Raman tensor, in Å²/√amu. A degenerate mode has one for each partner.

| cm⁻¹ | Symmetry | xx | yy | zz | yz | xz | xy |
| --- | --- | --- | --- | --- | --- | --- | --- |
| 76.5 | A′ | -0.133 | 0.003 | -0.055 | 0.000 | 0.071 | 0.000 |
| 84.2 | A″ | 0.000 | 0.000 | 0.000 | 0.173 | 0.000 | -0.197 |
| 94.7 | A′ | 0.034 | 0.050 | -0.057 | 0.000 | -0.007 | 0.000 |
| 96.4 | A″ | 0.000 | 0.000 | 0.000 | -0.018 | 0.000 | -0.020 |
| 103.7 | A′ | 0.070 | 0.053 | 0.185 | 0.000 | -0.013 | 0.000 |
| 109.9 | A″ | 0.000 | 0.000 | 0.000 | 0.034 | 0.000 | -0.183 |
| 123.5 | A″ | 0.000 | 0.000 | 0.000 | -0.137 | 0.000 | -0.044 |
| 125.8 | A′ | -0.072 | -0.152 | -0.037 | 0.000 | -0.053 | 0.000 |
| 129.2 | A″ | 0.000 | 0.000 | 0.000 | 0.012 | 0.000 | -0.040 |
| 133.9 | A″ | 0.000 | 0.000 | 0.000 | 0.100 | 0.000 | -0.238 |
| 135.7 | A′ | -0.210 | -0.073 | -0.077 | 0.000 | -0.045 | 0.000 |
| 149.6 | A′ | -0.070 | -0.180 | 0.051 | 0.000 | 0.102 | 0.000 |
| 154.1 | A′ | -0.408 | -0.224 | 0.103 | 0.000 | 0.062 | 0.000 |
| 157.8 | A″ | 0.000 | 0.000 | 0.000 | 0.001 | 0.000 | 0.031 |
| 158.9 | A″ | 0.000 | 0.000 | 0.000 | -0.008 | 0.000 | -0.131 |
| 160.2 | A′ | -0.300 | -0.293 | -0.192 | 0.000 | -0.017 | 0.000 |
| 165.8 | A″ | 0.000 | 0.000 | 0.000 | -0.046 | 0.000 | 0.108 |
| 171.5 | A′ | -0.002 | -0.027 | 0.267 | 0.000 | 0.066 | 0.000 |
| 174.1 | A′ | -0.147 | -0.105 | -0.271 | 0.000 | -0.003 | 0.000 |
| 174.4 | A″ | 0.000 | 0.000 | 0.000 | 0.256 | 0.000 | -0.247 |
| 181.3 | A′ | -0.219 | -0.137 | -0.096 | 0.000 | 0.027 | 0.000 |
| 181.4 | A″ | 0.000 | 0.000 | 0.000 | -0.028 | 0.000 | -0.021 |
| 182.6 | A′ | 0.162 | 0.085 | 0.148 | 0.000 | 0.059 | 0.000 |
| 186.2 | A″ | 0.000 | 0.000 | 0.000 | 0.046 | 0.000 | 0.008 |
| 189.5 | A′ | -0.269 | -0.431 | -0.295 | 0.000 | -0.004 | 0.000 |
| 190.5 | A″ | 0.000 | 0.000 | 0.000 | -0.031 | 0.000 | 0.060 |
| 197.2 | A″ | 0.000 | 0.000 | 0.000 | -0.162 | 0.000 | -0.085 |
| 201.2 | A′ | 0.138 | -0.009 | -0.305 | 0.000 | 0.026 | 0.000 |
| 205.8 | A′ | 0.235 | -0.004 | 0.006 | 0.000 | -0.022 | 0.000 |
| 207.6 | A″ | 0.000 | 0.000 | 0.000 | 0.088 | 0.000 | -0.064 |
| 211.5 | A″ | 0.000 | 0.000 | 0.000 | 0.027 | 0.000 | 0.064 |
| 212.6 | A′ | 0.256 | 0.216 | 0.373 | 0.000 | 0.123 | 0.000 |
| 218.4 | A′ | 0.047 | 0.034 | -0.203 | 0.000 | -0.129 | 0.000 |
| 220.3 | A″ | 0.000 | 0.000 | 0.000 | -0.037 | 0.000 | -0.038 |
| 222.5 | A′ | 0.321 | 0.162 | 0.154 | 0.000 | 0.055 | 0.000 |
| 227.3 | A″ | 0.000 | 0.000 | 0.000 | -0.023 | 0.000 | 0.226 |
| 230.2 | A′ | 0.279 | 0.238 | 0.179 | 0.000 | 0.047 | 0.000 |
| 237.4 | A′ | -0.314 | -0.203 | -0.249 | 0.000 | 0.012 | 0.000 |
| 240.8 | A″ | 0.000 | 0.000 | 0.000 | 0.049 | 0.000 | 0.004 |
| 243.5 | A″ | 0.000 | 0.000 | 0.000 | -0.100 | 0.000 | 0.223 |
| 243.5 | A′ | 0.351 | 0.125 | 0.297 | 0.000 | 0.014 | 0.000 |
| 247.9 | A′ | 0.263 | 0.214 | 0.297 | 0.000 | -0.021 | 0.000 |
| 252.5 | A″ | 0.000 | 0.000 | 0.000 | 0.059 | 0.000 | 0.012 |
| 254.3 | A″ | 0.000 | 0.000 | 0.000 | 0.046 | 0.000 | 0.011 |
| 258.1 | A′ | 0.319 | 0.538 | 0.360 | 0.000 | 0.028 | 0.000 |
| 262.9 | A″ | 0.000 | 0.000 | 0.000 | 0.024 | 0.000 | 0.114 |
| 268.6 | A″ | 0.000 | 0.000 | 0.000 | -0.090 | 0.000 | -0.017 |
| 269.5 | A′ | 0.775 | 0.461 | 0.424 | 0.000 | -0.006 | 0.000 |
| 271.2 | A″ | 0.000 | 0.000 | 0.000 | 0.066 | 0.000 | -0.104 |
| 271.3 | A′ | 0.137 | 0.316 | -0.065 | 0.000 | -0.137 | 0.000 |
| 279.4 | A′ | -0.444 | -0.453 | -0.352 | 0.000 | 0.029 | 0.000 |
| 282.6 | A′ | -0.604 | -0.718 | -0.615 | 0.000 | -0.130 | 0.000 |
| 286.9 | A″ | 0.000 | 0.000 | 0.000 | 0.046 | 0.000 | -0.330 |
| 289.3 | A′ | 0.263 | 0.229 | 0.112 | 0.000 | 0.041 | 0.000 |
| 297.0 | A″ | 0.000 | 0.000 | 0.000 | 0.038 | 0.000 | -0.266 |
| 298.7 | A′ | -0.171 | -0.477 | -0.551 | 0.000 | -0.010 | 0.000 |
| 309.2 | A′ | 0.238 | 0.284 | 0.255 | 0.000 | 0.048 | 0.000 |
| 313.6 | A″ | 0.000 | 0.000 | 0.000 | -0.017 | 0.000 | -0.144 |
| 321.4 | A′ | -0.091 | -0.136 | -0.143 | 0.000 | 0.090 | 0.000 |
| 330.3 | A″ | 0.000 | 0.000 | 0.000 | -0.288 | 0.000 | 0.169 |
| 335.0 | A″ | 0.000 | 0.000 | 0.000 | 0.878 | 0.000 | -0.149 |
| 335.6 | A′ | 0.158 | 0.134 | 0.498 | 0.000 | 0.001 | 0.000 |
| 343.1 | A″ | 0.000 | 0.000 | 0.000 | -0.340 | 0.000 | -0.123 |
| 350.6 | A′ | 1.147 | -0.115 | -0.448 | 0.000 | 0.026 | 0.000 |
| 356.1 | A″ | 0.000 | 0.000 | 0.000 | 0.353 | 0.000 | 0.052 |
| 369.3 | A″ | 0.000 | 0.000 | 0.000 | 0.426 | 0.000 | 0.136 |
| 377.2 | A′ | 0.580 | 0.247 | 0.177 | 0.000 | 0.191 | 0.000 |
| 380.7 | A′ | -0.072 | -0.141 | -0.169 | 0.000 | 0.282 | 0.000 |
| 386.0 | A″ | 0.000 | 0.000 | 0.000 | -0.490 | 0.000 | -0.217 |
| 392.8 | A′ | 0.714 | -0.510 | -0.293 | 0.000 | 0.278 | 0.000 |
| 396.5 | A″ | 0.000 | 0.000 | 0.000 | -0.069 | 0.000 | -0.034 |
| 405.3 | A′ | 0.718 | 0.273 | 0.086 | 0.000 | 0.306 | 0.000 |
| 407.9 | A″ | 0.000 | 0.000 | 0.000 | -0.241 | 0.000 | -0.128 |
| 410.5 | A′ | 0.179 | 0.051 | 0.015 | 0.000 | 0.156 | 0.000 |
| 416.0 | A′ | -0.066 | 0.137 | -0.289 | 0.000 | 0.129 | 0.000 |
| 433.3 | A″ | 0.000 | 0.000 | 0.000 | 0.063 | 0.000 | 0.001 |
| 446.2 | A′ | 0.465 | -0.591 | 0.161 | 0.000 | 0.002 | 0.000 |
| 449.6 | A′ | -0.119 | 0.236 | 0.200 | 0.000 | 0.000 | 0.000 |
| 449.7 | A″ | 0.000 | 0.000 | 0.000 | 0.121 | 0.000 | -0.460 |
| 454.9 | A′ | -0.021 | -0.383 | 0.097 | 0.000 | 0.171 | 0.000 |
| 462.5 | A″ | 0.000 | 0.000 | 0.000 | -0.084 | 0.000 | -0.054 |
| 488.0 | A′ | -0.330 | -0.077 | -0.208 | 0.000 | -0.330 | 0.000 |
| 489.8 | A′ | 0.121 | -0.292 | -0.189 | 0.000 | 0.015 | 0.000 |
| 510.5 | A′ | 0.445 | 0.027 | 0.545 | 0.000 | 0.439 | 0.000 |
| 512.0 | A″ | 0.000 | 0.000 | 0.000 | 0.089 | 0.000 | 0.124 |
| 535.1 | A′ | -1.097 | -0.093 | 0.165 | 0.000 | -0.356 | 0.000 |
| 538.9 | A″ | 0.000 | 0.000 | 0.000 | 0.059 | 0.000 | -0.103 |
| 565.0 | A″ | 0.000 | 0.000 | 0.000 | 0.076 | 0.000 | -0.429 |
| 578.7 | A′ | -0.725 | 0.321 | -0.081 | 0.000 | -0.177 | 0.000 |
| 609.9 | A′ | -0.606 | -0.736 | -1.006 | 0.000 | 0.155 | 0.000 |
| 659.1 | A′ | 0.424 | 0.753 | 0.070 | 0.000 | -0.158 | 0.000 |
| 774.3 | A′ | 1.089 | 0.974 | 1.151 | 0.000 | 0.397 | 0.000 |
| 792.9 | A′ | 1.078 | 1.319 | 1.191 | 0.000 | -0.472 | 0.000 |
| 819.9 | A″ | 0.000 | 0.000 | 0.000 | -0.310 | 0.000 | -0.979 |
| 825.4 | A′ | 2.196 | 3.013 | 0.850 | 0.000 | -0.097 | 0.000 |
| 851.3 | A′ | -1.986 | -1.111 | -2.455 | 0.000 | -0.761 | 0.000 |

## The lines of a powder

A powder sees only a tensor's mean a and its anisotropy γ, summed in squares over any partners. The activity, here for each primitive cell, is 45a² + 7γ², and the depolarisation ratio is 3γ²/(45a² + 4γ²), which is 0.75 unless the mode keeps the whole symmetry. For the strongest line, at 825 cm⁻¹ (A′), a² = 4.0786 and γ² = 3.6079 Å⁴/amu, so 45a² + 7γ² = 208.79. A line's area is the activity times (ν₀ − ν)⁴ (n + 1)/ν, where ν₀ is the laser's 18,797 cm⁻¹ and n is the mode's occupation, here 0.019 at 300 K. These modes include polar ones. Light that is sent straight back makes a wave along its own path, whose field mixes those modes and moves some of their scattering to other frequencies. So the waves were found for 300 directions, and each one's scattering was shared among the modes that it is made of, with a weight of 1/(1 + (Δ/15 cm⁻¹)⁴) for its distance Δ from each. That usually lowers a polar line's activity, and mixing can raise it. The depolarisation ratios are those of the plain tensors. For this line the activity that is seen becomes 151.06. As the share of the light that is sent straight back, this line's is 25.8 × 10⁻⁹ per cm and steradian.

| cm⁻¹ | Symmetry | a² | γ² | Activity (Å⁴/amu) | Activity seen | Depolarisation | Area (strongest = 100) | Kinetic energy and motion |
| --- | --- | --- | --- | --- | --- | --- | --- | --- |
| 76.5 | A′ | 0.0038 | 0.0291 | 0.376 | 0.427 | 0.30 | 11.5 | O 46%, V 28%, Na 17% |
| 84.2 | A″ | 0 | 0.206 | 1.44 | 1.34 | 0.75 | 30.1 | O 66%, V 16% |
| 94.7 | A′ | 0.0001 | 0.0101 | 0.0744 | 0.0841 | 0.69 | 1.5 | Ta 33%, Na 26%, O 21% |
| 96.4 | A″ | 0 | 0.0022 | 0.0153 | 0.0282 | 0.75 | 0.5 | Na 44%, Ta 27%, O 17% |
| 103.7 | A′ | 0.0105 | 0.0161 | 0.586 | 0.586 | 0.09 | 9.1 | Ta 33%, Na 32%, O 18% |
| 109.9 | A″ | 0 | 0.104 | 0.726 | 0.748 | 0.75 | 10.4 | Na 90% |
| 123.5 | A″ | 0 | 0.0619 | 0.434 | 0.468 | 0.75 | 5.3 | Na 65%, O 28% |
| 125.8 | A′ | 0.0076 | 0.0189 | 0.474 | 0.512 | 0.14 | 5.6 | O 44%, V 25%, Na 24% |
| 129.2 | A″ | 0 | 0.0053 | 0.0368 | 0.0426 | 0.75 | 0.4 | Na 78%, O 17% |
| 133.9 | A″ | 0 | 0.200 | 1.40 | 1.35 | 0.75 | 13.3 | Na 75%, O 20% |
| 135.7 | A′ | 0.0144 | 0.0244 | 0.817 | 0.779 | 0.10 | 7.5 | Na 78%, O 17% |
| 149.6 | A′ | 0.0044 | 0.0715 | 0.700 | 1.13 | 0.44 | 9.2 | Na 70% |
| 154.1 | A′ | 0.0311 | 0.213 | 2.89 | 2.25 | 0.28 | 17.3 | Na 59%, O 32% |
| 157.8 | A″ | 0 | 0.0029 | 0.0201 | 0.135 | 0.75 | 1.0 | Na 78% |
| 158.9 | A″ | 0 | 0.0516 | 0.362 | 0.822 | 0.75 | 6.0 | Na 78%, O 17% |
| 160.2 | A′ | 0.0684 | 0.0118 | 3.16 | 2.93 | 0.01 | 21.1 | Na 69%, O 18% |
| 165.8 | A″ | 0 | 0.0412 | 0.288 | 0.315 | 0.75 | 2.1 | Na 69%, O 25% |
| 171.5 | A′ | 0.0063 | 0.0928 | 0.933 | 1.32 | 0.42 | 8.5 | Na 85% |
| 174.1 | A′ | 0.0303 | 0.0222 | 1.52 | 1.39 | 0.05 | 8.7 | Na 76% |
| 174.4 | A″ | 0 | 0.380 | 2.66 | 2.33 | 0.75 | 14.6 | Na 87% |
| 181.3 | A′ | 0.0228 | 0.0139 | 1.12 | 0.795 | 0.04 | 4.7 | Na 76% |
| 181.4 | A″ | 0 | 0.0036 | 0.0250 | 0.128 | 0.75 | 0.8 | Na 47%, O 33% |
| 182.6 | A′ | 0.0173 | 0.0154 | 0.888 | 0.766 | 0.05 | 4.4 | Na 83% |
| 186.2 | A″ | 0 | 0.0067 | 0.0466 | 0.302 | 0.75 | 1.7 | Na 70%, O 24% |
| 189.5 | A′ | 0.110 | 0.0227 | 5.11 | 5.13 | 0.01 | 27.9 | Na 87% |
| 190.5 | A″ | 0 | 0.0136 | 0.0949 | 0.134 | 0.75 | 0.7 | Na 82% |
| 197.2 | A″ | 0 | 0.101 | 0.706 | 0.699 | 0.75 | 3.6 | Na 83%, O 16% |
| 201.2 | A′ | 0.0034 | 0.154 | 1.23 | 1.06 | 0.60 | 5.2 | Na 78%, O 21% |
| 205.8 | A′ | 0.0063 | 0.0564 | 0.677 | 0.720 | 0.33 | 3.4 | Na 87% |
| 207.6 | A″ | 0 | 0.0354 | 0.248 | 0.345 | 0.75 | 1.6 | Na 63%, O 32% |
| 211.5 | A″ | 0 | 0.0144 | 0.101 | 0.0996 | 0.75 | 0.5 | Na 82%, O 15% |
| 212.6 | A′ | 0.0792 | 0.0657 | 4.02 | 3.89 | 0.05 | 17.6 | Na 77% |
| 218.4 | A′ | 0.0017 | 0.109 | 0.839 | 0.913 | 0.64 | 3.9 | Na 73%, O 20% |
| 220.3 | A″ | 0 | 0.0083 | 0.0583 | 0.139 | 0.75 | 0.6 | Na 88% |
| 222.5 | A′ | 0.0452 | 0.0353 | 2.28 | 2.68 | 0.05 | 11.2 | Na 89% |
| 227.3 | A″ | 0 | 0.155 | 1.09 | 1.09 | 0.75 | 4.4 | Na 75%, O 24% |
| 230.2 | A′ | 0.0536 | 0.0142 | 2.51 | 1.71 | 0.02 | 6.8 | Na 90% |
| 237.4 | A′ | 0.0651 | 0.0097 | 3.00 | 3.03 | 0.01 | 11.5 | Na 77%, O 21% |
| 240.8 | A″ | 0 | 0.0071 | 0.0497 | 0.635 | 0.75 | 2.3 | Na 58%, O 37% |
| 243.5 | A″ | 0 | 0.178 | 1.25 | 1.30 | 0.75 | 4.7 | Na 78%, O 17% |
| 243.5 | A′ | 0.0665 | 0.0424 | 3.29 | 2.83 | 0.04 | 10.3 | Na 79%, O 17% |
| 247.9 | A′ | 0.0665 | 0.0066 | 3.04 | 3.22 | 0.01 | 11.3 | Na 89% |
| 252.5 | A″ | 0 | 0.0110 | 0.0773 | 0.0999 | 0.75 | 0.3 | Na 78%, O 21% |
| 254.3 | A″ | 0 | 0.0068 | 0.0474 | 0.0551 | 0.75 | 0.2 | Na 75%, O 22% |
| 258.1 | A′ | 0.164 | 0.0431 | 7.70 | 7.26 | 0.02 | 24.0 | Na 82% |
| 262.9 | A″ | 0 | 0.0410 | 0.287 | 0.281 | 0.75 | 0.9 | Na 67%, O 27% |
| 268.6 | A″ | 0 | 0.0254 | 0.178 | 0.632 | 0.75 | 2.0 | Na 52%, O 45% |
| 269.5 | A′ | 0.306 | 0.112 | 14.6 | 13.6 | 0.02 | 42.0 | Na 70%, O 26% |
| 271.2 | A″ | 0 | 0.0451 | 0.316 | 0.564 | 0.75 | 1.7 | Na 83%, O 17% |
| 271.3 | A′ | 0.0167 | 0.166 | 1.91 | 2.24 | 0.35 | 6.9 | Na 87% |
| 279.4 | A′ | 0.173 | 0.0119 | 7.89 | 11.3 | 0.00 | 33.2 | Na 77% |
| 282.6 | A′ | 0.417 | 0.0622 | 19.2 | 16.0 | 0.01 | 46.1 | Na 79% |
| 286.9 | A″ | 0 | 0.333 | 2.33 | 2.83 | 0.75 | 8.0 | Na 63%, O 30% |
| 289.3 | A′ | 0.0406 | 0.0239 | 2.00 | 1.47 | 0.04 | 4.1 | Na 90% |
| 297.0 | A″ | 0 | 0.216 | 1.51 | 2.95 | 0.75 | 7.9 | Na 66%, O 27% |
| 298.7 | A′ | 0.160 | 0.122 | 8.05 | 6.24 | 0.05 | 16.5 | Na 70%, O 28% |
| 309.2 | A′ | 0.0671 | 0.0084 | 3.08 | 2.45 | 0.01 | 6.2 | Na 68%, O 31% |
| 313.6 | A″ | 0 | 0.0634 | 0.444 | 0.442 | 0.75 | 1.1 | O 55%, Na 45% |
| 321.4 | A′ | 0.0152 | 0.0269 | 0.872 | 0.773 | 0.10 | 1.8 | Na 68%, O 23% |
| 330.3 | A″ | 0 | 0.335 | 2.35 | 2.42 | 0.75 | 5.5 | O 78%, Na 22% |
| 335.0 | A″ | 0 | 2.38 | 16.7 | 17.0 | 0.75 | 37.8 | O 91% |
| 335.6 | A′ | 0.0693 | 0.125 | 3.99 | 3.96 | 0.10 | 8.8 | O 87% |
| 343.1 | A″ | 0 | 0.393 | 2.75 | 2.66 | 0.75 | 5.7 | O 80%, Na 19% |
| 350.6 | A′ | 0.0379 | 2.13 | 16.6 | 15.7 | 0.62 | 32.6 | O 81% |
| 356.1 | A″ | 0 | 0.382 | 2.67 | 2.51 | 0.75 | 5.1 | O 84% |
| 369.3 | A″ | 0 | 0.599 | 4.19 | 4.91 | 0.75 | 9.5 | O 83%, Na 16% |
| 377.2 | A′ | 0.112 | 0.248 | 6.77 | 5.82 | 0.12 | 10.9 | O 74%, Na 19% |
| 380.7 | A′ | 0.0162 | 0.246 | 2.45 | 2.37 | 0.43 | 4.4 | O 85% |
| 386.0 | A″ | 0 | 0.862 | 6.04 | 5.94 | 0.75 | 10.8 | O 85% |
| 392.8 | A′ | 0.0009 | 1.51 | 10.6 | 8.87 | 0.75 | 15.7 | O 82% |
| 396.5 | A″ | 0 | 0.0177 | 0.124 | 0.983 | 0.75 | 1.7 | O 83%, Na 17% |
| 405.3 | A′ | 0.129 | 0.598 | 9.98 | 9.14 | 0.22 | 15.5 | O 85% |
| 407.9 | A″ | 0 | 0.223 | 1.56 | 2.02 | 0.75 | 3.4 | O 81% |
| 410.5 | A′ | 0.0067 | 0.0955 | 0.969 | 1.29 | 0.42 | 2.1 | O 80% |
| 416.0 | A′ | 0.0053 | 0.186 | 1.54 | 1.50 | 0.57 | 2.5 | O 80% |
| 433.3 | A″ | 0 | 0.0118 | 0.0826 | 1.01 | 0.75 | 1.6 | O 90% |
| 446.2 | A′ | 0.0001 | 0.887 | 6.21 | 3.96 | 0.75 | 5.9 | O 85% |
| 449.6 | A′ | 0.0112 | 0.114 | 1.31 | 1.93 | 0.36 | 2.8 | O 91% |
| 449.7 | A″ | 0 | 0.678 | 4.75 | 3.08 | 0.75 | 4.5 | O 93% |
| 454.9 | A′ | 0.0105 | 0.275 | 2.40 | 2.01 | 0.53 | 2.9 | O 91% |
| 462.5 | A″ | 0 | 0.0299 | 0.210 | 1.03 | 0.75 | 1.5 | O 91% |
| 488.0 | A′ | 0.0421 | 0.374 | 4.51 | 4.15 | 0.33 | 5.4 | O 95% |
| 489.8 | A′ | 0.0143 | 0.139 | 1.62 | 3.69 | 0.35 | 4.8 | O 93% |
| 510.5 | A′ | 0.115 | 0.805 | 10.8 | 6.13 | 0.29 | 7.6 | O 96% |
| 512.0 | A″ | 0 | 0.0700 | 0.490 | 2.00 | 0.75 | 2.4 | O 95% |
| 535.1 | A′ | 0.117 | 1.71 | 17.2 | 12.6 | 0.42 | 14.5 | O 91% |
| 538.9 | A″ | 0 | 0.0424 | 0.297 | 2.53 | 0.75 | 2.9 | O 93% |
| 565.0 | A″ | 0 | 0.570 | 3.99 | 4.08 | 0.75 | 4.4 | O 92% |
| 578.7 | A′ | 0.0262 | 0.930 | 7.68 | 3.80 | 0.57 | 4.0 | O 89% |
| 609.9 | A′ | 0.613 | 0.196 | 28.9 | 25.0 | 0.02 | 24.4 | O 98% |
| 659.1 | A′ | 0.173 | 0.425 | 10.8 | 9.43 | 0.13 | 8.3 | O 92% |
| 774.3 | A′ | 1.15 | 0.497 | 55.1 | 47.4 | 0.03 | 34.0 | O 96% |
| 792.9 | A′ | 1.43 | 0.712 | 69.3 | 69.0 | 0.03 | 48.1 | O 69%, V 30%; stretches V–O |
| 819.9 | A″ | 0 | 3.16 | 22.1 | 60.6 | 0.75 | 40.5 | O 66%, V 33%; stretches V–O |
| 825.4 | A′ | 4.08 | 3.61 | 209 | 151 | 0.05 | 100.0 | O 81%, V 19%; stretches V–O |
| 851.3 | A′ | 3.43 | 3.14 | 176 | 122 | 0.06 | 77.5 | O 79%, V 20%; stretches V–O |

The Raman tensors are static ones, which hold for a laser well below the crystal's electronic transitions. On its k-mesh, r²SCAN+rVV10 gives a gap of 2.47 eV and a smallest direct gap of 2.53 eV. The r²SCAN run for the field gives a gap of 2.54 eV on its own mesh. HSE06 gives 3.64 eV, on the mesh of its run in a field. The laser's 2.33 eV is 0.14 eV below the smallest calculated gap, where the approach to resonance can already strengthen some lines more than others.

These gaps are only a guide to where absorption starts, since semilocal functionals tend to make gaps too small, a k-mesh can miss the band edges, and excitons are left out. The modes' frequencies and symmetries don't depend on the laser, but the strengths are those of scattering far from resonance, and a spectrum measured with this laser may have different ones.

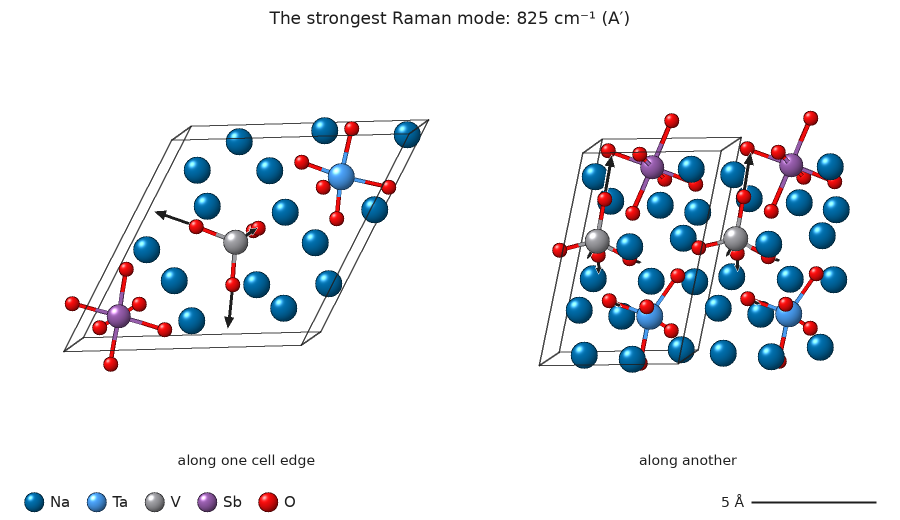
The strongest Raman mode of polymorph F1 of Na15TaVSbO15, at 825 cm⁻¹ (A′). Its kinetic energy and motion: O 81%, V 19%; stretches V–O. The arrows give the atoms' displacements, much enlarged and seen along two edges of the cell. Those under 15% of the largest are left out.

With each line a Lorentzian of 6 cm⁻¹, an assumed width, the spectrum's peaks are as follows, in % of the tallest.

| cm⁻¹ | Height |
| --- | --- |
| 77 | 14.7 |
| 84 | 29.3 |
| 94 | 5.7 |
| 104 | 11.7 |
| 110 | 12.6 |
| 125 | 12.1 |
| 134 | 20.2 |
| 154 | 26.0 |
| 160 | 31.4 |
| 174 | 30.0 |
| 182 | 17.7 |
| 190 | 30.9 |
| 201 | 11.6 |
| 212 | 21.3 |
| 222 | 17.4 |
| 230 | 14.6 |
| 238 | 18.6 |
| 244 | 23.3 |
| 258 | 28.8 |
| 270 | 53.1 |
| 282 | 64.4 |
| 298 | 25.5 |
| 309 | 10.1 |
| 335 | 46.0 |
| 350 | 33.9 |
| 370 | 12.5 |
| 378 | 15.5 |
| 386 | 15.6 |
| 393 | 18.6 |
| 406 | 18.3 |
| 434 | 2.7 |
| 449 | 10.3 |
| 462 | 2.7 |
| 489 | 9.0 |
| 511 | 9.3 |
| 535 | 14.6 |
| 565 | 4.6 |
| 579 | 4.2 |
| 610 | 22.2 |
| 659 | 7.7 |
| 774 | 32.3 |
| 793 | 45.5 |
| 825 | 100.0 |
| 851 | 71.5 |

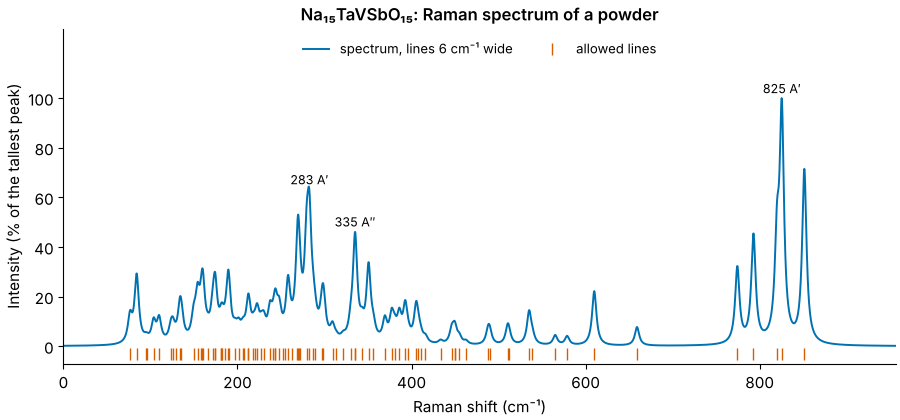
The Stokes Raman spectrum of a powder of polymorph F1 of Na15TaVSbO15, for a laser at 532 nm and 300 K, with resonance left out, with an assumed width of 6 cm⁻¹. The ticks mark every real line that symmetry allows.

## Error bars

The program's bound of 0.803 Å² is 10% of the largest slope, 7.74 Å². An area goes as a slope's square, so the strongest lines' areas are within about 21%, and weak lines' less well.

The error bars are numerical, and rounded up. They leave out the functional's own error, which is usually the larger, and all effects of temperature.

```
Our DFT code, r²SCAN, the Raman tensors by third-order perturbation theory: 33 atoms (Cm at rest), 4×3×3 k-points, 500 eV, 152 s on one NVIDIA GB200 GPU
```

## Limits

The polarisability is the static one. Widths are assumed, and overtones and longitudinal lines are left out.
